# Optical properties: Y12ZnSn4, polymorph F2 (part 2 of 2)

Calculated with VASP (r²SCAN+rVV10).

Y12ZnSn4 is treated as an alloy, with no charges.

## Ordering F2-2 (Cm)

Its density was then held while many empty bands were found on other meshes. ε₂ is the sum of the squared dipoles of all the vertical transitions at each energy, broadened by Gaussians of 0.2 eV, and ε₁ follows from it by the Kramers–Kronig relation. This treats electrons and holes as independent, so it has no excitons, no local fields and no transitions that need a phonon. These are the optical run's main settings.

```
ENCUT = 600
NBANDS = 478
ISMEAR = 0
SIGMA = 0.2
METAGGA = R2SCAN
LUSE_VDW = True
BPARAM = 11.95
CPARAM = 0.0093
ICHARG = 11
LOPTICS = True
OMEGAMAX = 120
NEDOS = 12001
CSHIFT = 0.01
```

### Convergence

Bands cross the Fermi level, so there is no gap, and the free electrons screen light with a plasma energy ωp, which their velocities at the Fermi level set. The run has no spin. Magnetic order or a larger cell, which it doesn't allow, could open a gap. A run is complete up to its top band's lowest level, measured from the Fermi level, and VASP rounds the number of bands up to suit its processors.

On the 2×2×2 mesh VASP gives this tensor of ωp², in eV²:

```
 plasma frequency squared (from intraband transitions)
       0.000       0.000       0.000
       0.000       0.000      -0.000
       0.000      -0.000       0.000
```

On the 3×2×2 mesh VASP gives this tensor of ωp², in eV²:

```
 plasma frequency squared (from intraband transitions)
       0.310       0.000       0.026
       0.000       0.443      -0.000
       0.026      -0.000       0.215
```

On the 3×3×3 mesh VASP gives this tensor of ωp², in eV²:

```
 plasma frequency squared (from intraband transitions)
       0.584       0.000       0.093
       0.000       0.583      -0.000
       0.093      -0.000       0.511
```

| Mesh | Distinct points | Bands | Complete to (eV) | ωp² along x (eV²) | Along y | Along z |
| --- | --- | --- | --- | --- | --- | --- |
| 2×2×2 | 6 | 480 | 18.29 | 0.00 | 0.00 | 0.00 |
| 3×2×2 | 8 | 480 | 18.28 | 0.31 | 0.44 | 0.21 |
| 3×3×3 | 10 | 480 | 18.28 | 0.58 | 0.58 | 0.51 |

A metal's sums are rough, so the meshes are averaged. Symmetry cancels the velocity at every point of the 2×2×2 mesh, so its ωp² is left out of the mean, and it takes the others'. The free electrons add −ωp² / (ω (ω + iγ)) to the tensor, with an assumed damping γ of 0.1 eV. VASP's mean ωp² is 0.441 eV², whose root is 0.66 eV.

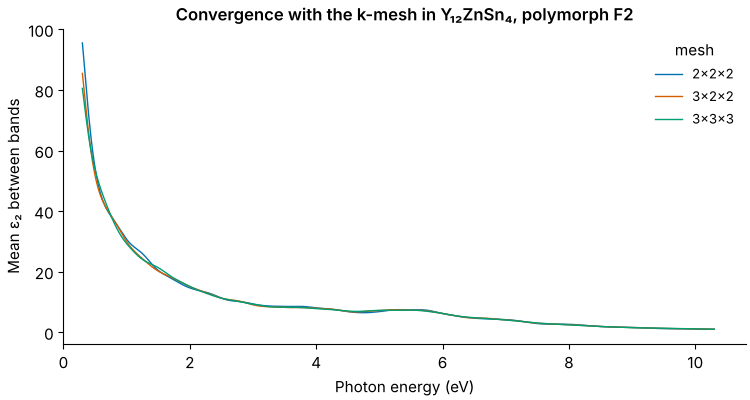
Ordering F2-2 (Cm). The mean ε₂ of transitions between bands on each k-mesh, as calculated, with no shift and no further smoothing.

### The spectrum

 These are rows of VASP's imaginary part, every 0.1 eV and then every 0.5, on the 3×3×3 mesh, which has only the transitions between bands.

```
  frequency dependent IMAGINARY DIELECTRIC FUNCTION (independent particle, no local field effects) density-density
     E(ev)      X         Y         Z
    0.100000   66.369223   63.560160   70.012050
    0.200000   91.128543   84.853657   95.795479
    0.300000   82.200138   73.852134   85.534740
    0.400000   66.802247   58.872609   68.026966
    0.500000   55.887416   49.949726   55.413179
    0.600000   48.203725   44.676537   47.277435
    0.700000   41.753308   40.110761   41.504023
    0.800000   36.235592   35.698136   36.698439
    0.900000   31.825142   32.339481   32.522513
    1.000000   28.443336   30.115776   29.263659
    1.100000   26.075787   27.732846   26.896493
    1.200000   24.734245   24.758166   25.133029
    1.300000   23.904888   22.465194   23.834131
    1.400000   22.841605   21.621794   22.710252
    1.500000   21.399771   21.219142   21.383657
    1.600000   20.013935   19.954073   19.907108
    1.700000   18.956889   17.883026   18.642356
    1.800000   18.027343   15.998112   17.679783
    1.900000   16.917506   14.874256   16.661395
    2.000000   15.601579   14.393761   15.378644
    2.100000   14.285022   14.131101   14.121522
    2.200000   13.177310   13.673358   13.181783
    2.300000   12.358514   12.902816   12.477901
    2.400000   11.775272   11.954079   11.859094
    2.500000   11.358588   11.009898   11.403588
    2.600000   11.060804   10.252412   11.163945
    2.700000   10.782566    9.761776   10.903420
    2.800000   10.416666    9.465382   10.364517
    2.900000    9.951442    9.297147    9.643911
    3.000000    9.428463    9.250082    9.035350
    3.100000    8.866387    9.255742    8.605135
    3.200000    8.329666    9.232284    8.240597
    3.300000    7.931581    9.262919    7.942134
    3.400000    7.699348    9.416754    7.760154
    3.500000    7.571921    9.585497    7.672822
    3.600000    7.485134    9.667880    7.646938
    3.700000    7.407396    9.604663    7.647211
    3.800000    7.340160    9.381930    7.616136
    3.900000    7.275517    9.121031    7.519212
    4.000000    7.206978    8.927441    7.381103
    4.100000    7.143709    8.739352    7.235495
    4.200000    7.064675    8.487760    7.085912
    4.300000    6.946839    8.216916    6.936647
    4.400000    6.792519    7.978003    6.789258
    4.500000    6.614811    7.802072    6.627077
    4.600000    6.481044    7.741055    6.486087
    4.700000    6.470730    7.803910    6.460937
    4.800000    6.557931    7.952552    6.556811
    4.900000    6.650141    8.143452    6.673572
    5.000000    6.710912    8.292147    6.766837
    5.100000    6.769883    8.260428    6.875488
    5.200000    6.862147    7.969938    7.032187
    5.300000    7.010745    7.577167    7.218984
    5.400000    7.195539    7.329706    7.364642
    5.500000    7.316524    7.247421    7.386758
    5.600000    7.275927    7.205010    7.255026
    5.700000    7.078256    7.129426    6.995428
    5.800000    6.794437    7.005785    6.665363
    5.900000    6.478777    6.822824    6.326684
    6.000000    6.147977    6.515012    5.995350
    6.100000    5.803489    6.034941    5.666623
    6.200000    5.475296    5.482176    5.397210
    6.300000    5.206857    5.037238    5.248605
    6.400000    5.000900    4.779422    5.162440
    6.500000    4.833643    4.663794    5.023737
    6.600000    4.695255    4.601700    4.820501
    6.700000    4.588000    4.468839    4.633025
    6.800000    4.506590    4.192928    4.501347
    6.900000    4.431922    3.867477    4.387857
    7.000000    4.327744    3.625793    4.239844
    7.100000    4.164831    3.457195    4.041684
    7.200000    3.957968    3.261554    3.827385
    7.300000    3.732062    3.026334    3.627530
    7.400000    3.502678    2.825038    3.428901
    7.500000    3.298865    2.685300    3.225852
    7.600000    3.135323    2.569090    3.047194
    7.700000    3.001548    2.434610    2.919079
    7.800000    2.879785    2.281797    2.823630
    7.900000    2.750739    2.151012    2.712590
    8.000000    2.624695    2.059332    2.581375
    8.100000    2.535273    1.978099    2.468770
    8.200000    2.470204    1.878308    2.381207
    8.300000    2.378458    1.763474    2.286116
    8.400000    2.251622    1.659872    2.173034
    8.500000    2.122109    1.585341    2.064420
    8.600000    2.001649    1.536972    1.971397
    8.700000    1.878167    1.500980    1.880798
    8.800000    1.752015    1.467552    1.778638
    8.900000    1.643500    1.439944    1.671573
    9.000000    1.568024    1.423804    1.582080
    9.100000    1.517859    1.404071    1.517908
    9.200000    1.474532    1.358762    1.465809
    9.300000    1.427421    1.296874    1.417387
    9.400000    1.372572    1.247341    1.369833
    9.500000    1.308722    1.227504    1.315044
    9.600000    1.245030    1.235240    1.253393
    9.700000    1.196313    1.248971    1.197608
    9.800000    1.167630    1.240863    1.157365
    9.900000    1.154003    1.204464    1.133289
   10.000000    1.140460    1.153092    1.112800
   10.100000    1.107634    1.093908    1.077711
   10.200000    1.056630    1.033632    1.032149
   10.300000    1.006702    0.985078    0.993711
   10.500000    0.919816    0.906319    0.926759
   11.000000    0.708939    0.632224    0.701209
   11.500000    0.522138    0.438071    0.541144
   12.000000    0.450470    0.368111    0.453926
   12.500000    0.363398    0.326186    0.365807
   13.000000    0.251207    0.279341    0.261681
   13.500000    0.210698    0.199446    0.211383
   14.000000    0.176180    0.173533    0.170542
   14.500000    0.149460    0.150525    0.149210
   15.000000    0.139238    0.133718    0.142020
   15.500000    0.118793    0.124863    0.121819
   16.000000    0.104784    0.114407    0.106991
   16.500000    0.097405    0.100883    0.096704
   17.000000    0.084361    0.090976    0.086966
   17.500000    0.075393    0.081957    0.077244
   18.000000    0.067306    0.070170    0.068092
```

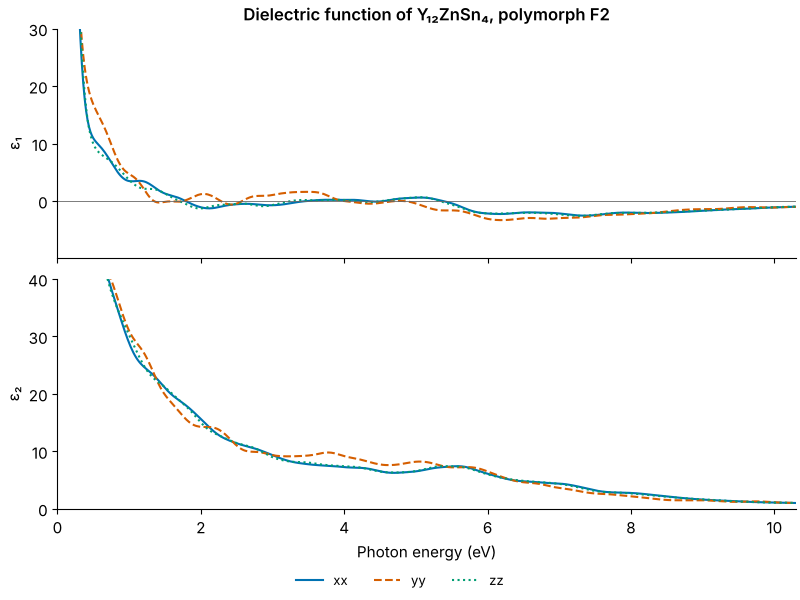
Ordering F2-2 (Cm). The real (top) and imaginary (bottom) diagonal parts of the dielectric tensor from independent transitions in r²SCAN+rVV10, with the free electrons' term. It is drawn from 0.1 eV, with the scales cut.

The table gives the tensor that results, in the axes above, each value as a mean over 0.02 eV. The complex index is n + ik = √ε, the absorption coefficient is α = 4πk/λ, and the reflectance face on is |(√ε − 1)/(√ε + 1)|². In the table n, k and α are those of the mean of the tensor's diagonal, and R is the mean over its three principal polarisations.

| Energy (eV) | ε₁ xx | ε₁ yy | ε₁ zz | ε₂ xx | ε₂ yy | ε₂ zz | n | k | α (1/µm) | R (%) |
| --- | --- | --- | --- | --- | --- | --- | --- | --- | --- | --- |
| 0.2 | 75.38 | 68.59 | 79.87 | 107.32 | 95.61 | 107.32 | 10.053 | 5.143 | 10.43 | 72.9 |
| 0.3 | 33.61 | 35.30 | 36.30 | 91.63 | 80.35 | 93.93 | 8.075 | 5.489 | 16.69 | 71.2 |
| 0.4 | 15.68 | 21.55 | 16.16 | 69.14 | 62.69 | 71.86 | 6.633 | 5.118 | 20.75 | 68.6 |
| 0.5 | 10.93 | 16.82 | 9.96 | 53.85 | 51.53 | 55.60 | 5.817 | 4.612 | 23.37 | 65.7 |
| 0.6 | 9.43 | 14.24 | 8.21 | 45.48 | 45.32 | 45.84 | 5.357 | 4.251 | 25.85 | 63.4 |
| 0.7 | 7.74 | 11.47 | 7.32 | 40.41 | 41.55 | 39.91 | 5.021 | 4.045 | 28.70 | 61.9 |
| 0.8 | 5.75 | 8.27 | 6.31 | 36.31 | 38.08 | 36.01 | 4.701 | 3.914 | 31.74 | 60.7 |
| 0.9 | 4.15 | 5.85 | 5.01 | 32.38 | 34.23 | 32.99 | 4.392 | 3.780 | 34.48 | 59.5 |
| 1.0 | 3.47 | 4.71 | 3.67 | 28.84 | 30.97 | 30.22 | 4.136 | 3.628 | 36.77 | 58.2 |
| 1.1 | 3.48 | 3.79 | 2.63 | 26.28 | 28.95 | 27.51 | 3.942 | 3.499 | 39.01 | 57.0 |
| 1.2 | 3.42 | 2.18 | 2.15 | 24.77 | 27.26 | 25.04 | 3.769 | 3.409 | 41.46 | 56.1 |
| 1.3 | 2.84 | 0.47 | 2.10 | 23.71 | 24.82 | 23.24 | 3.591 | 3.331 | 43.89 | 55.4 |
| 1.4 | 1.96 | -0.25 | 1.89 | 22.46 | 22.00 | 22.12 | 3.422 | 3.242 | 46.01 | 54.5 |
| 1.5 | 1.29 | -0.15 | 1.29 | 21.03 | 19.83 | 21.15 | 3.279 | 3.152 | 47.93 | 53.6 |
| 1.6 | 0.91 | -0.08 | 0.60 | 19.80 | 18.33 | 20.03 | 3.152 | 3.075 | 49.87 | 52.8 |
| 1.7 | 0.50 | -0.11 | 0.01 | 18.85 | 16.88 | 18.89 | 3.028 | 3.006 | 51.80 | 52.0 |
| 1.8 | -0.09 | 0.18 | -0.58 | 17.92 | 15.50 | 17.76 | 2.907 | 2.935 | 53.54 | 51.2 |
| 1.9 | -0.67 | 0.75 | -1.12 | 16.83 | 14.59 | 16.46 | 2.794 | 2.856 | 55.00 | 50.4 |
| 2.0 | -1.09 | 1.18 | -1.30 | 15.63 | 14.26 | 15.02 | 2.699 | 2.773 | 56.22 | 49.5 |
| 2.1 | -1.28 | 1.13 | -1.07 | 14.40 | 14.24 | 13.84 | 2.623 | 2.699 | 57.45 | 48.7 |
| 2.2 | -1.19 | 0.57 | -0.79 | 13.28 | 14.05 | 13.08 | 2.550 | 2.640 | 58.88 | 48.0 |
| 2.3 | -0.92 | -0.16 | -0.67 | 12.44 | 13.37 | 12.50 | 2.470 | 2.585 | 60.27 | 47.3 |
| 2.4 | -0.70 | -0.60 | -0.61 | 11.86 | 12.23 | 11.93 | 2.386 | 2.516 | 61.20 | 46.4 |
| 2.5 | -0.57 | -0.46 | -0.51 | 11.40 | 11.00 | 11.44 | 2.322 | 2.429 | 61.55 | 45.2 |
| 2.6 | -0.50 | 0.14 | -0.46 | 11.01 | 10.19 | 11.10 | 2.291 | 2.350 | 61.92 | 43.9 |
| 2.7 | -0.52 | 0.70 | -0.61 | 10.67 | 9.93 | 10.78 | 2.272 | 2.303 | 63.01 | 43.2 |
| 2.8 | -0.62 | 0.88 | -0.84 | 10.30 | 9.87 | 10.27 | 2.231 | 2.274 | 64.53 | 42.9 |
| 2.9 | -0.72 | 0.90 | -0.90 | 9.83 | 9.64 | 9.59 | 2.174 | 2.228 | 65.50 | 42.3 |
| 3.0 | -0.74 | 1.04 | -0.70 | 9.32 | 9.33 | 8.97 | 2.130 | 2.162 | 65.73 | 41.3 |
| 3.1 | -0.66 | 1.27 | -0.42 | 8.83 | 9.17 | 8.56 | 2.111 | 2.097 | 65.87 | 40.2 |
| 3.2 | -0.50 | 1.43 | -0.15 | 8.41 | 9.12 | 8.30 | 2.106 | 2.044 | 66.28 | 39.3 |
| 3.3 | -0.29 | 1.53 | 0.07 | 8.10 | 9.13 | 8.16 | 2.111 | 2.005 | 67.04 | 38.6 |
| 3.4 | -0.11 | 1.58 | 0.17 | 7.90 | 9.18 | 8.11 | 2.117 | 1.983 | 68.35 | 38.2 |
| 3.5 | 0.02 | 1.59 | 0.15 | 7.74 | 9.26 | 8.03 | 2.116 | 1.973 | 69.97 | 38.0 |
| 3.6 | 0.13 | 1.54 | 0.11 | 7.62 | 9.45 | 7.86 | 2.112 | 1.967 | 71.77 | 37.8 |
| 3.7 | 0.20 | 1.28 | 0.14 | 7.53 | 9.71 | 7.68 | 2.105 | 1.973 | 73.99 | 37.9 |
| 3.8 | 0.21 | 0.76 | 0.19 | 7.46 | 9.78 | 7.55 | 2.081 | 1.986 | 76.49 | 38.0 |
| 3.9 | 0.19 | 0.26 | 0.20 | 7.36 | 9.54 | 7.47 | 2.042 | 1.989 | 78.60 | 38.0 |
| 4.0 | 0.19 | -0.01 | 0.18 | 7.24 | 9.16 | 7.41 | 2.007 | 1.978 | 80.17 | 37.9 |
| 4.1 | 0.21 | -0.15 | 0.09 | 7.17 | 8.88 | 7.34 | 1.981 | 1.968 | 81.79 | 37.8 |
| 4.2 | 0.15 | -0.31 | -0.04 | 7.14 | 8.63 | 7.21 | 1.949 | 1.965 | 83.67 | 37.8 |
| 4.3 | 0.02 | -0.45 | -0.15 | 7.04 | 8.32 | 6.99 | 1.905 | 1.955 | 85.21 | 37.8 |
| 4.4 | -0.10 | -0.46 | -0.16 | 6.82 | 7.97 | 6.72 | 1.862 | 1.925 | 85.86 | 37.3 |
| 4.5 | -0.09 | -0.34 | -0.05 | 6.53 | 7.71 | 6.47 | 1.837 | 1.879 | 85.71 | 36.5 |
| 4.6 | 0.08 | -0.17 | 0.13 | 6.31 | 7.60 | 6.34 | 1.838 | 1.835 | 85.55 | 35.5 |
| 4.7 | 0.29 | -0.03 | 0.29 | 6.25 | 7.64 | 6.30 | 1.859 | 1.809 | 86.19 | 34.9 |
| 4.8 | 0.44 | 0.01 | 0.42 | 6.30 | 7.80 | 6.33 | 1.885 | 1.806 | 87.88 | 34.8 |
| 4.9 | 0.52 | -0.12 | 0.53 | 6.39 | 8.02 | 6.40 | 1.904 | 1.821 | 90.44 | 35.0 |
| 5.0 | 0.58 | -0.44 | 0.63 | 6.51 | 8.18 | 6.56 | 1.916 | 1.848 | 93.66 | 35.5 |
| 5.1 | 0.59 | -0.86 | 0.64 | 6.71 | 8.19 | 6.82 | 1.919 | 1.887 | 97.53 | 36.3 |
| 5.2 | 0.47 | -1.28 | 0.47 | 6.96 | 8.00 | 7.14 | 1.905 | 1.934 | 101.95 | 37.4 |
| 5.3 | 0.22 | -1.57 | 0.11 | 7.16 | 7.67 | 7.35 | 1.870 | 1.977 | 106.20 | 38.5 |
| 5.4 | -0.07 | -1.65 | -0.28 | 7.27 | 7.35 | 7.40 | 1.831 | 2.005 | 109.75 | 39.3 |
| 5.5 | -0.41 | -1.63 | -0.64 | 7.37 | 7.20 | 7.39 | 1.800 | 2.033 | 113.34 | 40.0 |
| 5.6 | -0.85 | -1.71 | -1.05 | 7.40 | 7.22 | 7.34 | 1.763 | 2.076 | 117.82 | 41.0 |
| 5.7 | -1.37 | -1.96 | -1.50 | 7.26 | 7.25 | 7.14 | 1.701 | 2.122 | 122.58 | 42.3 |
| 5.8 | -1.80 | -2.35 | -1.88 | 6.91 | 7.18 | 6.78 | 1.618 | 2.150 | 126.41 | 43.6 |
| 5.9 | -2.05 | -2.78 | -2.08 | 6.49 | 6.92 | 6.37 | 1.530 | 2.155 | 128.86 | 44.5 |
| 6.0 | -2.18 | -3.11 | -2.17 | 6.09 | 6.50 | 5.99 | 1.447 | 2.140 | 130.15 | 45.2 |
| 6.1 | -2.25 | -3.29 | -2.20 | 5.74 | 6.01 | 5.67 | 1.374 | 2.113 | 130.64 | 45.5 |
| 6.2 | -2.27 | -3.33 | -2.18 | 5.40 | 5.55 | 5.38 | 1.311 | 2.076 | 130.48 | 45.6 |
| 6.3 | -2.20 | -3.28 | -2.14 | 5.10 | 5.13 | 5.16 | 1.262 | 2.033 | 129.78 | 45.4 |
| 6.4 | -2.09 | -3.15 | -2.09 | 4.89 | 4.81 | 4.99 | 1.230 | 1.989 | 129.05 | 44.9 |
| 6.5 | -2.00 | -3.01 | -2.07 | 4.78 | 4.61 | 4.85 | 1.212 | 1.957 | 128.94 | 44.5 |
| 6.6 | -1.98 | -2.96 | -2.05 | 4.71 | 4.50 | 4.74 | 1.198 | 1.941 | 129.83 | 44.3 |
| 6.7 | -2.01 | -3.02 | -2.08 | 4.62 | 4.37 | 4.66 | 1.175 | 1.936 | 131.45 | 44.6 |
| 6.8 | -2.04 | -3.09 | -2.14 | 4.52 | 4.12 | 4.57 | 1.141 | 1.930 | 132.99 | 45.2 |
| 6.9 | -2.07 | -3.07 | -2.22 | 4.44 | 3.84 | 4.47 | 1.108 | 1.919 | 134.19 | 45.7 |
| 7.0 | -2.17 | -2.99 | -2.34 | 4.38 | 3.62 | 4.33 | 1.075 | 1.912 | 135.62 | 46.3 |
| 7.1 | -2.32 | -2.94 | -2.46 | 4.25 | 3.45 | 4.14 | 1.034 | 1.909 | 137.34 | 47.1 |
| 7.2 | -2.46 | -2.92 | -2.55 | 4.04 | 3.25 | 3.90 | 0.981 | 1.899 | 138.61 | 48.2 |
| 7.3 | -2.54 | -2.86 | -2.59 | 3.76 | 3.01 | 3.61 | 0.923 | 1.875 | 138.72 | 49.0 |
| 7.4 | -2.54 | -2.73 | -2.54 | 3.47 | 2.79 | 3.33 | 0.872 | 1.834 | 137.57 | 49.4 |
| 7.5 | -2.46 | -2.58 | -2.42 | 3.20 | 2.65 | 3.10 | 0.836 | 1.785 | 135.69 | 49.2 |
| 7.6 | -2.33 | -2.46 | -2.28 | 2.99 | 2.58 | 2.94 | 0.816 | 1.738 | 133.91 | 48.4 |
| 7.7 | -2.18 | -2.41 | -2.15 | 2.87 | 2.52 | 2.86 | 0.807 | 1.703 | 132.88 | 47.7 |
| 7.8 | -2.07 | -2.39 | -2.08 | 2.82 | 2.41 | 2.82 | 0.799 | 1.679 | 132.75 | 47.4 |
| 7.9 | -2.02 | -2.35 | -2.08 | 2.79 | 2.27 | 2.76 | 0.785 | 1.663 | 133.14 | 47.5 |
| 8.0 | -2.03 | -2.28 | -2.08 | 2.75 | 2.15 | 2.66 | 0.765 | 1.648 | 133.65 | 47.8 |
| 8.1 | -2.06 | -2.23 | -2.07 | 2.67 | 2.04 | 2.55 | 0.740 | 1.634 | 134.13 | 48.3 |
| 8.2 | -2.09 | -2.18 | -2.05 | 2.54 | 1.90 | 2.44 | 0.710 | 1.616 | 134.33 | 49.0 |
| 8.3 | -2.09 | -2.10 | -2.04 | 2.40 | 1.75 | 2.32 | 0.678 | 1.592 | 133.92 | 49.7 |
| 8.4 | -2.06 | -1.98 | -2.01 | 2.25 | 1.62 | 2.19 | 0.648 | 1.560 | 132.85 | 50.0 |
| 8.5 | -2.01 | -1.83 | -1.96 | 2.13 | 1.52 | 2.07 | 0.625 | 1.525 | 131.42 | 50.0 |
| 8.6 | -1.97 | -1.69 | -1.90 | 2.01 | 1.48 | 1.96 | 0.609 | 1.491 | 129.99 | 49.6 |
| 8.7 | -1.92 | -1.57 | -1.84 | 1.89 | 1.47 | 1.87 | 0.596 | 1.460 | 128.76 | 49.1 |
| 8.8 | -1.85 | -1.49 | -1.78 | 1.77 | 1.47 | 1.78 | 0.585 | 1.432 | 127.70 | 48.7 |
| 8.9 | -1.77 | -1.44 | -1.72 | 1.68 | 1.48 | 1.70 | 0.575 | 1.406 | 126.86 | 48.3 |
| 9.0 | -1.70 | -1.42 | -1.68 | 1.59 | 1.47 | 1.63 | 0.564 | 1.385 | 126.35 | 48.2 |
| 9.1 | -1.63 | -1.42 | -1.63 | 1.52 | 1.42 | 1.55 | 0.549 | 1.364 | 125.85 | 48.5 |
| 9.2 | -1.56 | -1.40 | -1.58 | 1.46 | 1.34 | 1.47 | 0.531 | 1.339 | 124.84 | 48.7 |
| 9.3 | -1.49 | -1.33 | -1.51 | 1.41 | 1.25 | 1.39 | 0.517 | 1.309 | 123.37 | 48.5 |
| 9.4 | -1.45 | -1.23 | -1.45 | 1.36 | 1.20 | 1.33 | 0.507 | 1.279 | 121.86 | 48.0 |
| 9.5 | -1.41 | -1.14 | -1.39 | 1.30 | 1.20 | 1.27 | 0.502 | 1.251 | 120.45 | 47.4 |
| 9.6 | -1.36 | -1.08 | -1.33 | 1.23 | 1.24 | 1.21 | 0.499 | 1.226 | 119.28 | 46.7 |
| 9.7 | -1.29 | -1.07 | -1.27 | 1.17 | 1.27 | 1.16 | 0.498 | 1.207 | 118.66 | 46.2 |
| 9.8 | -1.22 | -1.11 | -1.21 | 1.13 | 1.27 | 1.12 | 0.493 | 1.193 | 118.49 | 46.1 |
| 9.9 | -1.16 | -1.15 | -1.15 | 1.10 | 1.21 | 1.08 | 0.481 | 1.177 | 118.06 | 46.3 |
| 10.0 | -1.12 | -1.14 | -1.09 | 1.07 | 1.12 | 1.06 | 0.470 | 1.155 | 117.08 | 46.2 |
| 10.1 | -1.07 | -1.09 | -1.04 | 1.05 | 1.06 | 1.05 | 0.464 | 1.133 | 115.98 | 45.9 |
| 10.2 | -1.04 | -1.05 | -1.01 | 1.02 | 1.03 | 1.03 | 0.460 | 1.115 | 115.26 | 45.5 |
| 10.5 | -0.96 | -1.03 | -0.95 | 0.95 | 0.90 | 0.95 | 0.432 | 1.080 | 114.94 | 46.3 |
| 11.0 | -0.85 | -0.79 | -0.83 | 0.71 | 0.61 | 0.72 | 0.348 | 0.973 | 108.44 | 49.7 |
| 11.5 | -0.62 | -0.58 | -0.61 | 0.52 | 0.46 | 0.52 | 0.300 | 0.833 | 97.08 | 49.7 |
| 12.0 | -0.40 | -0.37 | -0.39 | 0.45 | 0.38 | 0.45 | 0.306 | 0.695 | 84.52 | 44.2 |
| 12.5 | -0.30 | -0.22 | -0.30 | 0.37 | 0.33 | 0.37 | 0.298 | 0.600 | 76.05 | 41.7 |
| 13.0 | -0.14 | -0.10 | -0.14 | 0.25 | 0.27 | 0.26 | 0.284 | 0.456 | 60.02 | 38.9 |
| 13.5 | 0.02 | 0.04 | 0.01 | 0.20 | 0.20 | 0.20 | 0.337 | 0.300 | 41.02 | 28.2 |
| 14.0 | 0.14 | 0.16 | 0.14 | 0.18 | 0.18 | 0.17 | 0.436 | 0.203 | 28.85 | 17.1 |
| 14.5 | 0.25 | 0.26 | 0.25 | 0.15 | 0.14 | 0.15 | 0.525 | 0.141 | 20.67 | 10.4 |
| 15.0 | 0.35 | 0.37 | 0.35 | 0.14 | 0.13 | 0.14 | 0.609 | 0.112 | 17.08 | 6.4 |
| 15.5 | 0.43 | 0.45 | 0.43 | 0.12 | 0.13 | 0.12 | 0.666 | 0.091 | 14.33 | 4.3 |
| 16.0 | 0.51 | 0.52 | 0.50 | 0.11 | 0.11 | 0.11 | 0.719 | 0.076 | 12.34 | 2.9 |
| 16.5 | 0.58 | 0.59 | 0.59 | 0.09 | 0.10 | 0.09 | 0.768 | 0.062 | 10.43 | 1.8 |
| 17.0 | 0.65 | 0.65 | 0.65 | 0.09 | 0.09 | 0.09 | 0.808 | 0.054 | 9.37 | 1.2 |
| 17.5 | 0.71 | 0.72 | 0.71 | 0.08 | 0.08 | 0.08 | 0.847 | 0.047 | 8.27 | 0.8 |
| 18.0 | 0.77 | 0.78 | 0.77 | 0.07 | 0.07 | 0.07 | 0.880 | 0.039 | 7.11 | 0.4 |

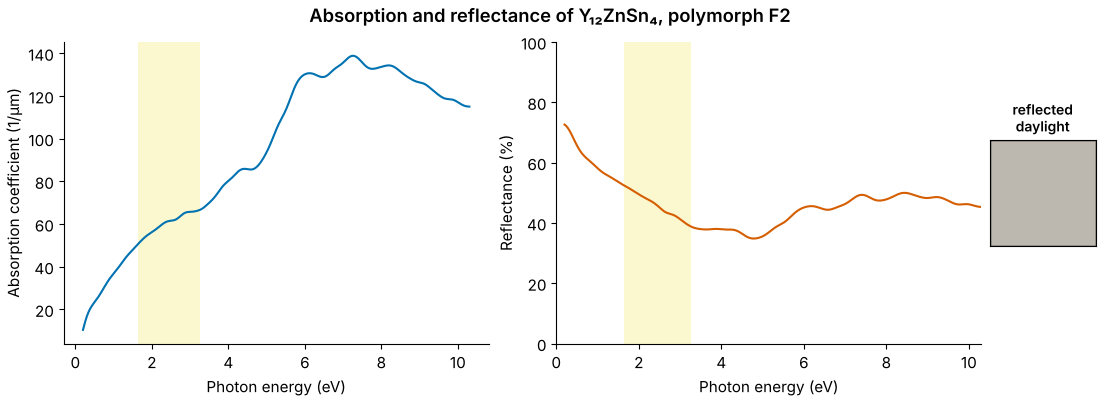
Ordering F2-2 (Cm). The absorption coefficient of the mean permittivity (left), and the reflectance face on as a mean over polarisations, smoothed by 0.05 eV (middle). Yellow marks the visible range. The square is the colour of reflected daylight.

Reflected daylight has the CIELAB coordinates L* 75, a* 0, b* 5, which is light grey.

### Energy loss and films

A fast electron loses energy in proportion to −Im(1/ε), which peaks at a plasmon, where ε₁ passes through zero. A peak at which ε₁ stays far from zero comes from transitions between bands, and the main plasmon can lie above the range shown. Local fields, which are left out, move such peaks.

A free-standing film of thickness d passes the share |(1 − r²) e^(iδ) / (1 − r² e^(2iδ))|² of the light, with r = (√ε − 1)/(√ε + 1) and δ = 2π √ε d/λ. The table gives it in %, for the mean permittivity.

| Wavelength (nm) | 5 nm | 20 nm | 50 nm |
| --- | --- | --- | --- |
| 193 | 48.6 | 7.8 | 0.2 |
| 248 | 47.5 | 11.0 | 0.7 |
| 355 | 53.3 | 15.5 | 2.2 |
| 405 | 54.9 | 16.5 | 2.6 |
| 486 | 54.3 | 16.3 | 2.8 |
| 589 | 52.7 | 15.4 | 2.9 |
| 656 | 52.1 | 15.1 | 3.0 |
| 1064 | 51.9 | 15.3 | 3.9 |
| 1550 | 53.0 | 16.1 | 4.5 |
| 2500 | 55.5 | 17.8 | 5.2 |

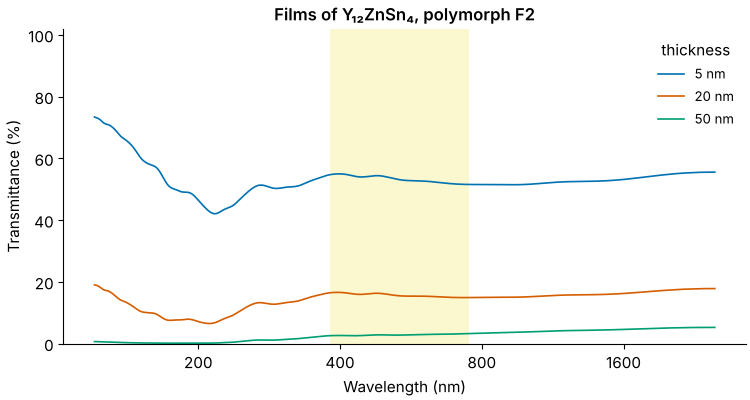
Ordering F2-2 (Cm). The transmittance of free-standing films of fine grains. Yellow marks the visible range.

### Error bars

Each value was found again on each mesh alone. Its error bar is their standard deviation. The meshes are close to each other, so that covers only part of the sampling's error, and not the smearing, the functional or the assumed damping.

|  | Value | 2×2×2 | 3×2×2 | 3×3×3 | ± |
| --- | --- | --- | --- | --- | --- |
| Plasma energy of the free electrons, as a root mean square (eV) | 0.66 | left out | 0.57 | 0.75 | 0.13 |
| Least principal plasma energy (eV) | 0.58 | left out | 0.46 | 0.67 | 0.15 |
| Greatest principal plasma energy (eV) | 0.72 | left out | 0.67 | 0.80 | 0.10 |
| Reflectance at 193 nm (%) | 44.8 | 45.6 | 44.2 | 44.6 | 0.7 |
| Reflectance at 450 nm (%) | 43.0 | 42.7 | 43.4 | 43.0 | 0.3 |
| Reflectance at 589 nm (%) | 48.7 | 48.2 | 48.8 | 49.0 | 0.4 |
| Reflectance at 1550 nm (%) | 60.7 | 60.7 | 60.6 | 60.7 | 0.1 |

## Means over the orderings

The weights are scaled to add to one: 0.745 and 0.255. The spread is the weighted standard deviation, and the error bar is the weighted mean of the orderings' own.

|  | F2-1 (Cm) | F2-2 (Cm) | Weighted mean | Spread |
| --- | --- | --- | --- | --- |
| Plasma energy of the free electrons, as a root mean square (eV) | 0.75 | 0.66 | 0.73 | 0.04 |
| Least principal plasma energy (eV) | 0.70 | 0.58 | 0.66 | 0.05 |
| Greatest principal plasma energy (eV) | 0.83 | 0.72 | 0.80 | 0.05 |
| Reflectance at 193 nm (%) | 44.8 | 44.8 | 44.8 ± 0.7 | 0.0 |
| Reflectance at 450 nm (%) | 43.1 | 43.0 | 43.1 ± 0.3 | 0.0 |
| Reflectance at 589 nm (%) | 48.7 | 48.7 | 48.7 ± 0.4 | 0.0 |
| Reflectance at 1550 nm (%) | 60.8 | 60.7 | 60.8 ± 0.1 | 0.1 |

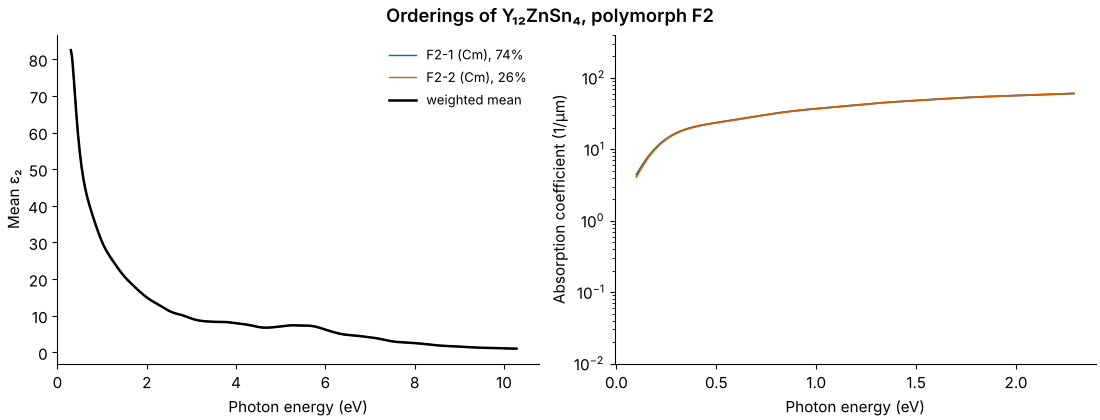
The mean ε₂ of each ordering, with the weight that it stands for at 300 K, and their weighted mean, smoothed by 0.05 eV (left), and each one's absorption near its edge (right). Any shift is each ordering's own.

## Limits

The means and the spread mix two methods: the principal plasma energies are BoltzTraP2's in F2-1 (Cm) (0.695, 0.721 and 0.833 eV, from a separate interpolation of the bands), and VASP's rougher ones in F2-2 (Cm).

The filling is smeared by 0.2 eV, which lowers the plasma energy of a band not much wider than that. The error bars don't cover it.

Along an axis with only two k-points symmetry can cancel the velocity, so VASP's plasma energy along it is probably too low, and a value near zero isn't a result.

n, k, α, the loss function and the films use the plain mean of ε, which is rough wherever ε₁ has unlike signs along the axes.



Further known sources of error: the limited number of empty bands.
